# Core-level photoemission: Sr2HSN, polymorph S4

The nominal charges in Sr2HSN are Sr +2, H +1, S -2 and N -3.

A core electron's binding energy is the cost of taking it out, and has two parts. The first is the depth of its level in the ground state, which follows the electrostatic potential at the atom. The second is the energy that the other electrons gain as they screen the hole. The second's change between crystals can outweigh the first's, so both are calculated. What the hole adds to the depth is E(hole) − E(ground) + the level in that supercell + the images' correction, or in a metal less the Fermi level in place of that correction. Softer PAW files move the zero of all levels, so a supercell's level differs from that in the crystal's own cell.

The depths come from the crystal's own cell, in r²SCAN at a cutoff of 500 eV, on the structure that r²SCAN+rVV10 relaxed. They are repeated in LAK, a meta-GGA of another design, for an error bar. A level includes exchange and correlation, and feels the potential over its own shell, so its shifts differ from shell to shell, and from those of the electrostatic potential at the core. The holes are made one at a time in supercells, in the same functional at 450 eV with the atoms held, and with softer PAW files for the atoms that only screen. They are made on sites that are picked to differ in depth and in neighbours, and each other site takes the screening of the one that is most like it in both.

Every energy with a hole holds a constant of that atom's PAW file, so the sums below aren't binding energies, and only their differences between crystals or sites have meaning. Each crystal's energies are counted from its own valence top, or from its Fermi level if it has no gap. A spectrometer counts from the Fermi level, whose place in a gap depends on the sample, so a measurement would shift all of one insulator's lines together, and their spacings are the safer test. Spin–orbit partners, multiplets and satellites aren't calculated.

Polymorph S4 has the space group Pmn21 and 10 atoms in its cell.

For reference, SrHN and SrS are relaxed in the same way and put through the same calculation. They made up the lowest mixture of competing phases at 0 K in the learned potential of the structure search. DFT may favour another mixture, so a sample that split could hold other phases, with other spectra.

## Sr2HSN, polymorph S4

Within 0.02 Å its space group is Pmn21, and its cell of 10 atoms has these vectors in Å, which fix x, y and z: a₁ = (-4.0146, 0.0000, 0.0000); a₂ = (0.0000, 0.0000, -6.0138); a₃ = (0.0000, -7.9858, 0.0000). Each atom's number in VASP's tables for this cell (a supercell has its own), its site and its fractional coordinates are:

```
  1 H1    0.00000 0.85051 0.81504
  2 H1    0.50000 0.35051 0.18496
  3 N1    0.00000 0.00809 0.86734
  4 N1    0.50000 0.50809 0.13266
  5 S1    0.50000 0.51534 0.64646
  6 S1    0.00000 0.01534 0.35354
  7 Sr1   0.00000 0.51228 0.36850
  8 Sr1   0.50000 0.01228 0.63150
  9 Sr2   0.00000 0.41083 0.91257
 10 Sr2   0.50000 0.91083 0.08743
```

| Site | Atoms in the cell | Neighbours (within 1.2 times either atom's nearest, as they are or scaled by covalent radii, with no atom but hydrogen between; a cation among anions lists only those) |
| --- | --- | --- |
| H1 | 2 | 1 N at 1.04 Å; 2 S at 3.15 Å |
| N1 | 2 | 1 H at 1.04 Å; 5 Sr at 2.45–2.75 Å |
| S1 | 2 | 6 Sr at 2.99–3.03 Å; 2 H at 3.15 Å |
| Sr1 | 2 | 2 N at 2.75 Å; 4 S at 2.99–3.03 Å |
| Sr2 | 2 | 3 N at 2.45–2.73 Å; 2 S at 2.99 Å |

The ground state in r²SCAN, on a 6×4×3 mesh, where the highest filled level is at 3.1722 and the lowest empty one at 6.0950 eV. Its core levels, by atom, are:

```
       N       E                     dE             d eps       ncg     rms          rms(c)
DAV:   8    -0.135255857530E+03    0.11196E-05   -0.47265E-06  2016   0.137E-02
   1 F= -.13525586E+03 E0= -.13525586E+03  d E =-.546260E-11

the core state eigenenergies are
   1-
   2-
   3-  1s   -382.0662
   4-  1s   -382.0662
   5-  1s  -2425.3501  2s   -209.5441  2p   -154.1482
   6-  1s  -2425.3501  2s   -209.5441  2p   -154.1482
   7-  1s -16009.9014  2s  -2176.7824  2p  -1937.9795  3s   -336.2604  3p   -257.9120
       3d   -128.1682
   8-  1s -16009.9014  2s  -2176.7824  2p  -1937.9795  3s   -336.2604  3p   -257.9120
       3d   -128.1682
   9-  1s -16009.7785  2s  -2176.6554  2p  -1937.8528  3s   -336.1353  3p   -257.7868
       3d   -128.0425
  10-  1s -16009.7785  2s  -2176.6554  2p  -1937.8528  3s   -336.1353  3p   -257.7868
       3d   -128.0425
```

The ground state in LAK, on a 6×4×3 mesh, where the highest filled level is at 3.2901 and the lowest empty one at 6.3966 eV. Its core levels, by atom, are:

```
       N       E                     dE             d eps       ncg     rms          rms(c)
DAV:  15     0.180898985890E+02    0.11067E-05   -0.58033E-07  1512   0.672E-03
   1 F= 0.18089899E+02 E0= 0.18089899E+02  d E =-.202465E-18

the core state eigenenergies are
   1-
   2-
   3-  1s   -382.3223
   4-  1s   -382.3223
   5-  1s  -2429.4028  2s   -211.8847  2p   -156.2624
   6-  1s  -2429.4028  2s   -211.8847  2p   -156.2624
   7-  1s -16026.3231  2s  -2185.3326  2p  -1947.4398  3s   -340.1985  3p   -261.6365
       3d   -131.4051
   8-  1s -16026.3231  2s  -2185.3326  2p  -1947.4398  3s   -340.1985  3p   -261.6365
       3d   -131.4051
   9-  1s -16026.2177  2s  -2185.2239  2p  -1947.3311  3s   -340.0920  3p   -261.5299
       3d   -131.2980
  10-  1s -16026.2177  2s  -2185.2239  2p  -1947.3311  3s   -340.0920  3p   -261.5299
       3d   -131.2980
```

A level's depth is the highest filled level less its own energy:

| Site | Shell | Depth in r²SCAN (eV) | Depth in LAK (eV) |
| --- | --- | --- | --- |
| N1 | 1s | 385.238 | 385.612 |
| S1 | 2p | 157.320 | 159.553 |
| Sr1 | 3d | 131.340 | 134.695 |
| Sr2 | 3d | 131.215 | 134.588 |

Its holes are made in a supercell of 40 atoms, in which a hole's images lie at least 10.0 Å away. The electron leaves the cell, whose charge a uniform background cancels.

The charge's images are screened by the electrons' permittivity, which r²SCAN gives, for independent particles and at zero frequency, as:

```
  frequency dependent      REAL DIELECTRIC FUNCTION (independent particle, no local field effects) density-density
     E(ev)        X           Y           Z
  ------------------------------------------------
    0.000000    4.464425    4.491514    4.486802
```

Only the diagonal is shown and used.

With it, Ewald's sum for a point charge in this supercell gives 0.506 eV, which the images have taken off the hole's energy and is added back.

A hole in N1's 1s shell, on a 2×2×2 mesh. The settings with the hole are below, and then the last cycles without it and with it.

```
ENCUT = 450
LREAL = Auto
NBANDS = 136
ISMEAR = 0
SIGMA = 0.03
METAGGA = R2SCAN
ICORELEVEL = 2
CLNT = 2
CLN = 1
CLL = 0
CLZ = 1
NELECT = 256.0

       N       E                     dE             d eps       ncg     rms          rms(c)
DAV:   6    -0.465337382459E+03   -0.20544E-04   -0.52280E-04  2070   0.601E-02    0.637E-02
DAV:   7    -0.465337401330E+03   -0.18871E-04   -0.89476E-05  1530   0.276E-02
   1 F= -.46533740E+03 E0= -.46533740E+03  d E =-.310556E-14
the core state eigenenergies are
   9-  1s   -383.4291

       N       E                     dE             d eps       ncg     rms          rms(c)
DAV:  11    -0.552726690673E+03    0.71395E-04   -0.97719E-04  2130   0.832E-02    0.977E-02
DAV:  12    -0.552726677465E+03    0.13208E-04   -0.33979E-04  1980   0.454E-02
   1 F= -.55272668E+03 E0= -.55272668E+03  d E =-.889258E-23
```

VASP's list of core levels for the supercell without the hole has it at -383.4291 eV. So the hole adds (-552.727) − (-465.337) + (-383.429) + 0.506 = -470.312 eV to the level's depth.

A hole in S1's 2p shell, on a 2×2×2 mesh. The settings with the hole are below, and then the last cycles without it and with it.

```
ENCUT = 450
LREAL = Auto
NBANDS = 136
ISMEAR = 0
SIGMA = 0.03
METAGGA = R2SCAN
ICORELEVEL = 2
CLNT = 3
CLN = 2
CLL = 1
CLZ = 1
NELECT = 256.0

       N       E                     dE             d eps       ncg     rms          rms(c)
DAV:   6    -0.465343979513E+03    0.44806E-04   -0.11426E-03  1616   0.661E-02    0.668E-02
DAV:   7    -0.465343995608E+03   -0.16094E-04   -0.11704E-04  1216   0.300E-02
   1 F= -.46534400E+03 E0= -.46534400E+03  d E =-.427228E-28
the core state eigenenergies are
  17-  1s  -2426.6884  2s   -210.8850  2p   -155.4888

       N       E                     dE             d eps       ncg     rms          rms(c)
DAV:  11    -0.528583126615E+03   -0.25572E-03   -0.87482E-04  1600   0.720E-02    0.579E-02
DAV:  12    -0.528583137539E+03   -0.10924E-04   -0.18094E-04  1416   0.324E-02
   1 F= -.52858314E+03 E0= -.52858314E+03  d E =-.119751E-27
```

VASP's list of core levels for the supercell without the hole has it at -155.4888 eV. So the hole adds (-528.583) − (-465.344) + (-155.489) + 0.506 = -218.222 eV to the level's depth.

A hole in Sr1's 3d shell, on a 2×2×2 mesh. The settings with the hole are below, and then the last cycles without it and with it.

```
ENCUT = 450
LREAL = Auto
NBANDS = 136
ISMEAR = 0
SIGMA = 0.03
METAGGA = R2SCAN
ICORELEVEL = 2
CLNT = 4
CLN = 3
CLL = 2
CLZ = 1
NELECT = 256.0

       N       E                     dE             d eps       ncg     rms          rms(c)
DAV:   6    -0.470067186675E+03    0.66385E-04   -0.13871E-03  1712   0.752E-02    0.806E-02
DAV:   7    -0.470067195535E+03   -0.88599E-05   -0.99575E-05  1176   0.276E-02
   1 F= -.47006720E+03 E0= -.47006720E+03  d E =-.242543E-28
the core state eigenenergies are
  25-  1s -16011.1917  2s  -2178.0714  2p  -1939.2687  3s   -337.5474  3p   -259.1989
       3d   -129.4551

       N       E                     dE             d eps       ncg     rms          rms(c)
DAV:  12    -0.595256952244E+03   -0.11706E-04   -0.40891E-04  1568   0.500E-02    0.991E-02
DAV:  13    -0.595256948690E+03    0.35541E-05   -0.72103E-05  1088   0.204E-02
   1 F= -.59525695E+03 E0= -.59525695E+03  d E =-.222151E-12
```

VASP's list of core levels for the supercell without the hole has it at -129.4551 eV. So the hole adds (-595.257) − (-470.067) + (-129.455) + 0.506 = -254.139 eV to the level's depth.

A hole in Sr2's 3d shell, on a 2×2×2 mesh. The settings with the hole are below, and then the last cycles without it and with it.

```
ENCUT = 450
LREAL = Auto
NBANDS = 136
ISMEAR = 0
SIGMA = 0.03
METAGGA = R2SCAN
ICORELEVEL = 2
CLNT = 4
CLN = 3
CLL = 2
CLZ = 1
NELECT = 256.0

       N       E                     dE             d eps       ncg     rms          rms(c)
DAV:   6    -0.470072576388E+03    0.63183E-04   -0.12344E-03  1688   0.711E-02    0.839E-02
DAV:   7    -0.470072588098E+03   -0.11710E-04   -0.82755E-05  1112   0.263E-02
   1 F= -.47007259E+03 E0= -.47007259E+03  d E =-.161556E-25
the core state eigenenergies are
  25-  1s -16011.0710  2s  -2177.9464  2p  -1939.1440  3s   -337.4238  3p   -259.0753
       3d   -129.3310

       N       E                     dE             d eps       ncg     rms          rms(c)
DAV:  11    -0.595377025356E+03    0.16961E-03   -0.18476E-03  1544   0.877E-02    0.149E-01
DAV:  12    -0.595377008100E+03    0.17256E-04   -0.23604E-04  1624   0.326E-02
   1 F= -.59537701E+03 E0= -.59537701E+03  d E =-.299736E-33
```

VASP's list of core levels for the supercell without the hole has it at -129.3310 eV. So the hole adds (-595.377) − (-470.073) + (-129.331) + 0.506 = -254.129 eV to the level's depth.

| Site | Depth (eV) | Hole taken from | What it adds (eV) | Sum (eV) |
| --- | --- | --- | --- | --- |
| N1 | 385.238 | N1 | -470.312 | -85.074 |
| S1 | 157.320 | S1 | -218.222 | -60.901 |
| Sr1 | 131.340 | Sr1 | -254.139 | -122.798 |
| Sr2 | 131.215 | Sr2 | -254.129 | -122.915 |

## SrHN, a competing phase

Within 0.02 Å its space group is Pnma, and its cell of 12 atoms has these vectors in Å, which fix x, y and z: a₁ = (0.0000, 3.9399, 0.0000); a₂ = (0.0000, 0.0000, 5.5372); a₃ = (7.4907, 0.0000, 0.0000). Each atom's number in VASP's tables for this cell (a supercell has its own), its site and its fractional coordinates are:

```
  1 H1    0.25000 0.60668 0.01348
  2 H1    0.25000 0.89332 0.51348
  3 H1    0.75000 0.10668 0.48652
  4 H1    0.75000 0.39332 0.98652
  5 N1    0.25000 0.73345 0.11431
  6 N1    0.25000 0.76655 0.61431
  7 N1    0.75000 0.23345 0.38569
  8 N1    0.75000 0.26655 0.88569
  9 Sr1   0.75000 0.69370 0.35223
 10 Sr1   0.75000 0.80630 0.85223
 11 Sr1   0.25000 0.19370 0.14777
 12 Sr1   0.25000 0.30630 0.64777
```

| Site | Atoms in the cell | Neighbours (within 1.2 times either atom's nearest, as they are or scaled by covalent radii, with no atom but hydrogen between; a cation among anions lists only those) |
| --- | --- | --- |
| H1 | 4 | 1 N at 1.03 Å |
| N1 | 4 | 1 H at 1.03 Å; 6 Sr at 2.56–3.00 Å |
| Sr1 | 4 | 6 N at 2.56–3.00 Å |

The ground state in r²SCAN, on a 6×4×3 mesh, where the highest filled level is at 3.7796 and the lowest empty one at 6.1533 eV. Its core levels, by atom, are:

```
       N       E                     dE             d eps       ncg     rms          rms(c)
DAV:   7    -0.139677707887E+03   -0.23084E-05   -0.14427E-05  2616   0.222E-02
   1 F= -.13967771E+03 E0= -.13967771E+03  d E =-.737842E-27

the core state eigenenergies are
   1-
   2-
   3-
   4-
   5-  1s   -381.8756
   6-  1s   -381.8756
   7-  1s   -381.8756
   8-  1s   -381.8756
   9-  1s -16009.3235  2s  -2176.2105  2p  -1937.4065  3s   -335.7072  3p   -257.3591
       3d   -127.6150
  10-  1s -16009.3235  2s  -2176.2105  2p  -1937.4065  3s   -335.7072  3p   -257.3591
       3d   -127.6150
  11-  1s -16009.3235  2s  -2176.2105  2p  -1937.4065  3s   -335.7072  3p   -257.3591
       3d   -127.6150
  12-  1s -16009.3235  2s  -2176.2105  2p  -1937.4065  3s   -335.7072  3p   -257.3591
       3d   -127.6150
```

The ground state in LAK, on a 6×4×3 mesh, where the highest filled level is at 3.9682 and the lowest empty one at 6.4669 eV. Its core levels, by atom, are:

```
       N       E                     dE             d eps       ncg     rms          rms(c)
DAV:  15     0.355325439376E+01    0.84668E-06   -0.43015E-07  1328   0.731E-03
   1 F= 0.35532544E+01 E0= 0.35532544E+01  d E =-.348270E-25

the core state eigenenergies are
   1-
   2-
   3-
   4-
   5-  1s   -382.0939
   6-  1s   -382.0939
   7-  1s   -382.0939
   8-  1s   -382.0939
   9-  1s -16025.7604  2s  -2184.7748  2p  -1946.8808  3s   -339.6579  3p   -261.0962
       3d   -130.8645
  10-  1s -16025.7604  2s  -2184.7748  2p  -1946.8808  3s   -339.6579  3p   -261.0962
       3d   -130.8645
  11-  1s -16025.7604  2s  -2184.7748  2p  -1946.8808  3s   -339.6579  3p   -261.0962
       3d   -130.8645
  12-  1s -16025.7604  2s  -2184.7748  2p  -1946.8808  3s   -339.6579  3p   -261.0962
       3d   -130.8645
```

A level's depth is the highest filled level less its own energy:

| Site | Shell | Depth in r²SCAN (eV) | Depth in LAK (eV) |
| --- | --- | --- | --- |
| N1 | 1s | 385.655 | 386.062 |
| Sr1 | 3d | 131.395 | 134.833 |

Its holes are made in a supercell of 48 atoms, in which a hole's images lie at least 9.3 Å away. The electron leaves the cell, whose charge a uniform background cancels.

The charge's images are screened by the electrons' permittivity, which r²SCAN gives, for independent particles and at zero frequency, as:

```
  frequency dependent      REAL DIELECTRIC FUNCTION (independent particle, no local field effects) density-density
     E(ev)        X           Y           Z          XY          YZ          ZX
  --------------------------------------------------------------------------------------------------------------
    0.000000    4.173120    4.489368    4.495400    0.000000   -0.000000    0.000000
```

With it, Ewald's sum for a point charge in this supercell gives 0.547 eV, which the images have taken off the hole's energy and is added back.

A hole in N1's 1s shell, on a 2×2×2 mesh. The settings with the hole are below, and then the last cycles without it and with it.

```
ENCUT = 450
LREAL = Auto
NBANDS = 136
ISMEAR = 0
SIGMA = 0.03
METAGGA = R2SCAN
ICORELEVEL = 2
CLNT = 2
CLN = 1
CLL = 0
CLZ = 1
NELECT = 256.0

       N       E                     dE             d eps       ncg     rms          rms(c)
DAV:   6    -0.482975899929E+03    0.14497E-03   -0.85294E-04  2008   0.952E-02    0.900E-02
DAV:   7    -0.482975906997E+03   -0.70679E-05   -0.34637E-04  1664   0.543E-02
   1 F= -.48297591E+03 E0= -.48297591E+03  d E =-.871732E-15
the core state eigenenergies are
  17-  1s   -383.5063

       N       E                     dE             d eps       ncg     rms          rms(c)
DAV:  12    -0.570312396209E+03   -0.69423E-04   -0.27043E-04  1272   0.445E-02    0.744E-02
DAV:  13    -0.570312366319E+03    0.29890E-04   -0.27106E-04  1448   0.482E-02
   1 F= -.57031237E+03 E0= -.57031237E+03  d E =-.251083E-34
```

VASP's list of core levels for the supercell without the hole has it at -383.5063 eV. So the hole adds (-570.312) − (-482.976) + (-383.506) + 0.547 = -470.296 eV to the level's depth.

A hole in Sr1's 3d shell, on a 2×2×2 mesh. The settings with the hole are below, and then the last cycles without it and with it.

```
ENCUT = 450
LREAL = Auto
NBANDS = 136
ISMEAR = 0
SIGMA = 0.03
METAGGA = R2SCAN
ICORELEVEL = 2
CLNT = 3
CLN = 3
CLL = 2
CLZ = 1
NELECT = 256.0

       N       E                     dE             d eps       ncg     rms          rms(c)
DAV:   5    -0.487714078510E+03   -0.51187E-03   -0.30648E-03  2056   0.154E-01    0.101E-01
DAV:   6    -0.487714030909E+03    0.47601E-04   -0.42053E-04  1632   0.524E-02
   1 F= -.48771403E+03 E0= -.48771403E+03  d E =-.126250E-15
the core state eigenenergies are
  33-  1s -16010.8781  2s  -2177.7633  2p  -1938.9595  3s   -337.2571  3p   -258.9089
       3d   -129.1648

       N       E                     dE             d eps       ncg     rms          rms(c)
DAV:  11    -0.613228693331E+03    0.22904E-03   -0.13781E-03  1640   0.769E-02    0.157E-01
DAV:  12    -0.613228666769E+03    0.26563E-04   -0.26397E-04  1528   0.327E-02
   1 F= -.61322867E+03 E0= -.61322867E+03  d E =-.184131E-18
```

VASP's list of core levels for the supercell without the hole has it at -129.1648 eV. So the hole adds (-613.229) − (-487.714) + (-129.165) + 0.547 = -254.133 eV to the level's depth.

| Site | Depth (eV) | Hole taken from | What it adds (eV) | Sum (eV) |
| --- | --- | --- | --- | --- |
| N1 | 385.655 | N1 | -470.296 | -84.641 |
| Sr1 | 131.395 | Sr1 | -254.133 | -122.738 |

## SrS, a competing phase

Within 0.02 Å its space group is Fm-3m, and its cell of 2 atoms has these vectors in Å, which fix x, y and z: a₁ = (0.0000, 3.0087, 3.0087); a₂ = (3.0087, 0.0000, 3.0087); a₃ = (3.0087, 3.0087, 0.0000). Each atom's number in VASP's tables for this cell (a supercell has its own), its site and its fractional coordinates are:

```
  1 S1    0.50000 0.50000 0.50000
  2 Sr1   0.00000 0.00000 0.00000
```

| Site | Atoms in the cell | Neighbours (within 1.2 times either atom's nearest, as they are or scaled by covalent radii, with no atom but hydrogen between; a cation among anions lists only those) |
| --- | --- | --- |
| S1 | 1 | 6 Sr at 3.01 Å |
| Sr1 | 1 | 6 S at 3.01 Å |

The ground state in r²SCAN, on a 7×7×7 mesh, where the highest filled level is at 2.7958 and the lowest empty one at 5.7670 eV. Its core levels, by atom, are:

```
       N       E                     dE             d eps       ncg     rms          rms(c)
DAV:   8    -0.327496731903E+02   -0.47288E-07   -0.53087E-09   448   0.609E-04
   1 F= -.32749673E+02 E0= -.32749673E+02  d E =-.103513E-25

the core state eigenenergies are
   1-  1s  -2425.4105  2s   -209.5966  2p   -154.2013
   2-  1s -16010.1629  2s  -2177.0403  2p  -1938.2381  3s   -336.5069  3p   -258.1583
       3d   -128.4146
```

The ground state in LAK, on a 7×7×7 mesh, where the highest filled level is at 2.8333 and the lowest empty one at 6.0463 eV. Its core levels, by atom, are:

```
       N       E                     dE             d eps       ncg     rms          rms(c)
DAV:  21     0.810247504757E+01   -0.11038E-06   -0.16841E-08   336   0.135E-03
   1 F= 0.81024750E+01 E0= 0.81024750E+01  d E =-.312163E-26

the core state eigenenergies are
   1-  1s  -2429.4944  2s   -211.9654  2p   -156.3439
   2-  1s -16026.5740  2s  -2185.5809  2p  -1947.6887  3s   -340.4368  3p   -261.8747
       3d   -131.6435
```

A level's depth is the highest filled level less its own energy:

| Site | Shell | Depth in r²SCAN (eV) | Depth in LAK (eV) |
| --- | --- | --- | --- |
| S1 | 2p | 156.997 | 159.177 |
| Sr1 | 3d | 131.210 | 134.477 |

Its holes are made in a supercell of 26 atoms, in which a hole's images lie at least 9.5 Å away. The electron leaves the cell, whose charge a uniform background cancels.

The charge's images are screened by the electrons' permittivity, which r²SCAN gives, for independent particles and at zero frequency, as:

```
  frequency dependent      REAL DIELECTRIC FUNCTION (independent particle, no local field effects) density-density
     E(ev)        X           Y           Z          XY          YZ          ZX
  --------------------------------------------------------------------------------------------------------------
    0.000000    4.577017    4.577017    4.577017   -0.000000   -0.000000    0.000000
```

With it, Ewald's sum for a point charge in this supercell gives 0.509 eV, which the images have taken off the hole's energy and is added back.

A hole in S1's 2p shell, on a 2×2×2 mesh. The settings with the hole are below, and then the last cycles without it and with it.

```
ENCUT = 450
LREAL = Auto
NBANDS = 112
ISMEAR = 0
SIGMA = 0.03
METAGGA = R2SCAN
ICORELEVEL = 2
CLNT = 1
CLN = 2
CLL = 1
CLZ = 1
NELECT = 208.0

       N       E                     dE             d eps       ncg     rms          rms(c)
DAV:   7    -0.364307900605E+03   -0.30263E-04   -0.27695E-05   520   0.175E-02    0.271E-02
DAV:   8    -0.364307900030E+03    0.57511E-06   -0.79388E-06   496   0.857E-03
   1 F= -.36430790E+03 E0= -.36430790E+03  d E =-.419984E-33
the core state eigenenergies are
   1-  1s  -2426.5660  2s   -210.7552  2p   -155.3596

       N       E                     dE             d eps       ncg     rms          rms(c)
DAV:  11    -0.427668880053E+03   -0.97541E-05   -0.17142E-03  1024   0.667E-02    0.371E-02
DAV:  12    -0.427668885778E+03   -0.57254E-05   -0.11687E-04   728   0.206E-02
   1 F= -.42766889E+03 E0= -.42766889E+03  d E =-.941435E-33
```

VASP's list of core levels for the supercell without the hole has it at -155.3596 eV. So the hole adds (-427.669) − (-364.308) + (-155.360) + 0.509 = -218.211 eV to the level's depth.

A hole in Sr1's 3d shell, on a 2×2×2 mesh. The settings with the hole are below, and then the last cycles without it and with it.

```
ENCUT = 450
LREAL = Auto
NBANDS = 112
ISMEAR = 0
SIGMA = 0.03
METAGGA = R2SCAN
ICORELEVEL = 2
CLNT = 2
CLN = 3
CLL = 2
CLZ = 1
NELECT = 208.0

       N       E                     dE             d eps       ncg     rms          rms(c)
DAV:   6    -0.369027230675E+03   -0.47258E-04   -0.16980E-04   904   0.341E-02    0.729E-02
DAV:   7    -0.369027254035E+03   -0.23361E-04   -0.15977E-05   520   0.155E-02
   1 F= -.36902725E+03 E0= -.36902725E+03  d E =-.632729E-33
the core state eigenenergies are
  14-  1s -16011.2697  2s  -2178.1458  2p  -1939.3437  3s   -337.6101  3p   -259.2615
       3d   -129.5178

       N       E                     dE             d eps       ncg     rms          rms(c)
DAV:  11    -0.494118956971E+03   -0.42041E-04   -0.11575E-04   784   0.282E-02    0.109E-01
DAV:  12    -0.494118956125E+03    0.84608E-06   -0.14217E-04   816   0.263E-02
   1 F= -.49411896E+03 E0= -.49411896E+03  d E =-.801018E-28
```

VASP's list of core levels for the supercell without the hole has it at -129.5178 eV. So the hole adds (-494.119) − (-369.027) + (-129.518) + 0.509 = -254.100 eV to the level's depth.

| Site | Depth (eV) | Hole taken from | What it adds (eV) | Sum (eV) |
| --- | --- | --- | --- | --- |
| S1 | 156.997 | S1 | -218.211 | -61.214 |
| Sr1 | 131.210 | Sr1 | -254.100 | -122.890 |

## Shifts

The mean of Sr's sums in SrHN, weighted by atoms, is -122.738 eV. So Sr1's line lies at -122.798 − (-122.738) = -0.06 eV from it. The column without the hole is the same difference of the depths alone, and the error bar is how much that changes in LAK.

| Element | Reference | Mean of its sums (eV) |
| --- | --- | --- |
| N | SrHN | -84.641 |
| S | SrS | -61.214 |
| Sr | SrHN | -122.738 |

| Line | Phase | Site | Atoms | Reference | Shift (eV) | That shell's level, without the hole (eV) | Own hole |
| --- | --- | --- | --- | --- | --- | --- | --- |
| N 1s | S4 | N1 | 2 | SrHN | -0.43 ± 0.03 | -0.42 | yes |
| S 2p | S4 | S1 | 2 | SrS | +0.31 ± 0.05 | +0.32 | yes |
| Sr 3d | S4 | Sr1 | 2 | SrHN | -0.06 ± 0.08 | -0.05 | yes |
| Sr 3d | S4 | Sr2 | 2 | SrHN | -0.18 ± 0.06 | -0.18 | yes |
| Sr 3d | SrS | Sr1 | 1 | SrHN | -0.15 ± 0.17 | -0.18 | yes |

The spacing of two elements' lines needs no valence top, and no correction for images while both holes stay compact, so its change from a competing phase is the surer mark. Its error bar is how much the same change, taken from the depths alone, differs in LAK.

| Lines | Phase | Competing phase | Difference of the mean sums (eV) | The same in the competing phase (eV) | Change (eV) |
| --- | --- | --- | --- | --- | --- |
| Sr 3d − N 1s | S4 | SrHN | -37.783 | -38.097 | +0.31 ± 0.04 |
| Sr 3d − S 2p | S4 | SrS | -61.955 | -61.676 | -0.28 ± 0.05 |

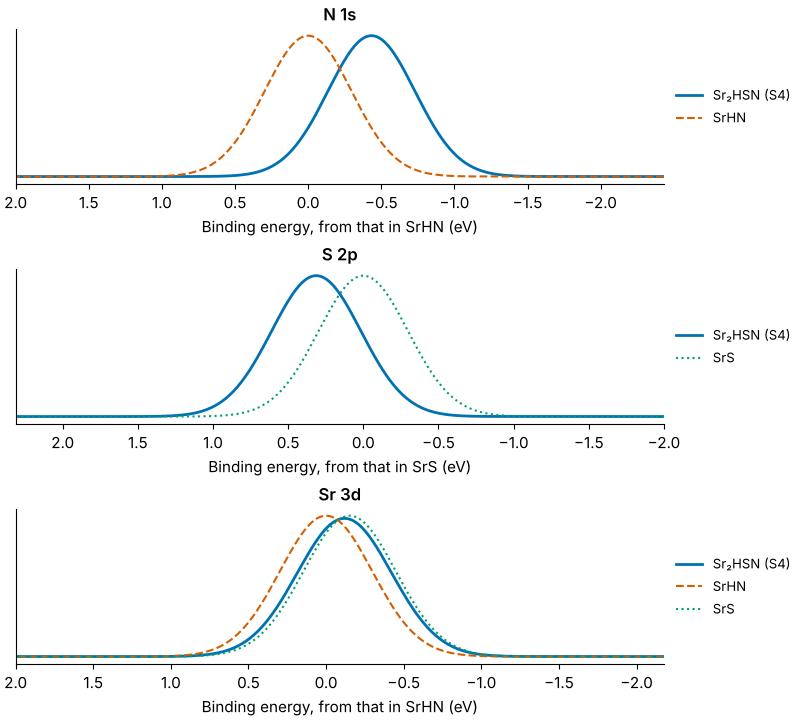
The core-level photoemission lines of Sr2HSN (S4) and of its competing phases, with a core hole, in r²SCAN. Each crystal's energies are counted from its own valence top, or Fermi level if it has no gap, so unless both are metals, an offset between two crystals' lines includes the difference between those zeros. Each panel's zero is the mean line of the phase that its axis names. Lines are drawn 0.7 eV wide, without spin–orbit partners or satellites.

## Wall times

Each is the whole time from the start to the converged result. Like runs can differ several times over from one machine to another.

```
VASP, r²SCAN, core levels, Sr2HSN (S4), 10 atoms, 500 eV, 6×4×3 k-points: 0.88 min on 16 virtual CPU cores (Intel(R) Xeon(R) Processor)
VASP, LAK, core levels, Sr2HSN (S4), 10 atoms, 500 eV, 6×4×3 k-points: 1.7 min on 16 virtual CPU cores (AMD EPYC)
VASP, r²SCAN, permittivity, Sr2HSN (S4), 10 atoms, 450 eV, 7×5×4 k-points: 2.6 min on 16 virtual CPU cores (AMD EPYC)
VASP, r²SCAN, ground state, a hole in N1's 1s and its K edge, Sr2HSN (S4), 40 atoms, 450 eV, 2×2×2 k-points, then 600 bands on 3×3×3: 5.2 min on 60 virtual CPU cores (Intel(R) Xeon(R) Processor)
VASP, r²SCAN, ground state and a hole in S1's 2p, Sr2HSN (S4), 40 atoms, 450 eV, 2×2×2 k-points: 3.7 min on 16 virtual CPU cores (AMD EPYC)
VASP, r²SCAN, ground state and a hole in Sr1's 3d, Sr2HSN (S4), 40 atoms, 450 eV, 2×2×2 k-points: 4.7 min on 16 virtual CPU cores (AMD EPYC)
VASP, r²SCAN, ground state and a hole in Sr2's 3d, Sr2HSN (S4), 40 atoms, 450 eV, 2×2×2 k-points: 4.5 min on 16 virtual CPU cores (Intel(R) Xeon(R) Processor @ 2.80GHz)
VASP, r²SCAN, core levels, SrHN, 12 atoms, 500 eV, 6×4×3 k-points: 0.48 min on 16 virtual CPU cores (Intel(R) Xeon(R) Processor)
VASP, LAK, core levels, SrHN, 12 atoms, 500 eV, 6×4×3 k-points: 0.98 min on 16 virtual CPU cores (AMD EPYC)
VASP, r²SCAN, permittivity, SrHN, 12 atoms, 450 eV, 7×5×4 k-points: 1.3 min on 16 virtual CPU cores (Intel(R) Xeon(R) Processor)
VASP, r²SCAN, ground state, a hole in N1's 1s and its K edge, SrHN, 48 atoms, 450 eV, 2×2×2 k-points, then 512 bands on 3×3×3: 8.0 min on 16 virtual CPU cores (AMD EPYC)
VASP, r²SCAN, ground state and a hole in Sr1's 3d, SrHN, 48 atoms, 450 eV, 2×2×2 k-points: 3.5 min on 16 virtual CPU cores (AMD EPYC)
VASP, r²SCAN, core levels, SrS, 2 atoms, 500 eV, 7×7×7 k-points: 0.30 min on 16 virtual CPU cores (AMD EPYC)
VASP, LAK, core levels, SrS, 2 atoms, 500 eV, 7×7×7 k-points: 0.47 min on 16 virtual CPU cores (AMD EPYC)
VASP, r²SCAN, permittivity, SrS, 2 atoms, 450 eV, 8×8×8 k-points: 0.30 min on 16 virtual CPU cores (AMD EPYC)
VASP, r²SCAN, ground state and a hole in S1's 2p, SrS, 26 atoms, 450 eV, 2×2×2 k-points: 1.8 min on 16 virtual CPU cores (AMD EPYC)
VASP, r²SCAN, ground state and a hole in Sr1's 3d, SrS, 26 atoms, 450 eV, 2×2×2 k-points: 3.0 min on 16 virtual CPU cores (AMD EPYC)
```
